# Isotope shifts of the vibrations: BaReMo5, polymorph F1

BaReMo5 is treated as an alloy, with no charges.

## Ordering F1-1 (P4mm)

It stands for 65% of the polymorph at 300 K. Its modes are its own, so what follows isn't averaged with other orderings.

The modes are from r²SCAN+rVV10, in our DFT code. The log of the vibrations tells of the occupations.

Changing an isotope changes the masses and leaves the force constants alone, so the shifts show which atoms each line belongs to. The dynamical matrix was built again from the force constants that were calculated for the vibrations at Γ, with each of the elements below in turn given another mass, and modes were paired by the overlap of their eigenvectors. A star marks a pair whose squared overlap is under 0.7, where the new mass mixes neighbouring modes and the shift means little. The masses are physical constants.

| Element | Usual mass (amu) | Substituted mass (amu) |
| --- | --- | --- |
| Mo | 95.950 | 99.907 |
| Ba | 137.327 | 133.905 |

| cm⁻¹ | Symmetry | Mo's share (%), and shift with ¹⁰⁰Mo (cm⁻¹) | Ba's share (%), and shift with ¹³⁴Ba (cm⁻¹) |
| --- | --- | --- | --- |
| 14.1 | E | 11, -0.03 | 86, 0.15 |
| 14.2 | A1 | 9, -0.02 | 88, 0.16 |
| 16.9 | E | 43, -0.15 | 30, 0.06 |
| 26.3 | E | 16, -0.09 | 78, 0.26 |
| 28.6 | A1 | 8, -0.05 | 88, 0.32 |
| 31.9 | E | 21, -0.14 | 65, 0.26 |
| 37.2 | A1 | 45, -0.34 | 24, 0.11 |
| 37.9 | E | 35, -0.26 | 45, 0.22 |
| 41.3 | E | 3, -0.03 | 96, 0.50 |
| 51.3 | E | 48, -0.50 | 30, 0.19 |
| 53.0 | A1 | 4, -0.04 | 95, 0.64 |
| 61.4 | E | 29, -0.37 | 59, 0.45 |
| 67.3 | E | 30, -0.40 | 52, 0.45 |
| 67.9 | A1 | 39, -0.55 | 28, 0.24 |
| 73.7 | A1 | 4, -0.07 | 94, 0.88 |
| 80.6 | E | 55, -0.89 | 20, 0.20 |
| 87.4 | A1 | 15, -0.26 | 79, 0.87 |
| 92.5 | A1 | 14, -0.27 | 68, 0.81 |
| 95.2 | E | 44, -0.87 | 12, 0.15 |
| 102.3 | E | 41, -0.88 | 5, 0.07 |
| 108.3 | A1 | 38, -0.83 | 13, 0.18 |
| 110.3 | E | 51, -1.13 | 3, 0.04 |
| 115.4 | E | 53, -1.24 | 2, 0.03 |
| 120.9 | A1 | 45, -1.11 | 0, 0.00 |
| 126.2 | E | 66, -1.63 | 0, 0.00 |
| 132.6 | A1 | 38, -1.05 | 2, 0.04 |
| 137.4 | B1 | 100, -2.75 | 0, 0.00 |
| 137.9 | E | 67, -1.86 | 0, 0.00 |
| 140.2 | A1 | 21, -0.70 | 1, 0.03 |
| 140.6 | A1 | 10, -0.21 | 2, 0.03 |
| 144.0 | E | 74, -2.13 | 0, 0.00 |
| 149.2 | A1 | 51, -1.46 | 0, 0.00 |
| 153.2 | E | 84, -2.57 | 0, 0.00 |
| 154.5 | E | 93, -2.87 | 0, 0.00 |
| 156.3 | E | 66, -2.04 | 0, 0.00 |
| 161.4 | A1 | 87, -2.79 | 0, 0.00 |
| 165.1 | E | 82, -2.69 | 0, 0.00 |
| 168.5 | A1 | 88, -2.97 | 0, 0.00 |
| 172.2 | E | 91, -3.11 | 0, 0.00 |
| 172.6 | B1 | 100, -3.45 | 0, 0.00 |
| 173.8 | E | 96, -3.34 | 0, 0.00 |
| 175.2 | E | 95, -3.33 | 0, 0.00 |
| 177.4 | E | 97, -3.45 | 0, 0.00 |
| 181.3 | E | 96, -3.47 | 0, 0.00 |
| 186.2 | B1 | 100, -3.73 | 0, 0.00 |
| 186.6 | A1 | 89, -3.32 | 0, 0.00 |
| 186.9 | E | 95, -3.55 | 0, 0.00 |
| 188.3 | E | 91, -3.40 | 0, 0.00 |
| 189.3 | A1 | 91, -3.42 | 0, 0.00 |
| 192.6 | B1 | 100, -3.85 | 0, 0.00 |
| 198.7 | A1 | 84, -3.33 | 0, 0.00 |
| 200.4 | A1 | 91, -3.62 | 0, 0.00 |
| 205.0 | B1 | 100, -4.10 | 0, 0.00 |
| 205.4 | E | 100, -4.11 | 0, 0.00 |
| 207.0 | E | 99, -4.11 | 0, 0.00 |
| 209.1 | E | 99, -4.13 | 0, 0.00 |
| 209.2 | B1 | 100, -4.19 | 0, 0.00 |
| 209.3 | A1 | 99, -4.15 | 0, 0.00 |
| 211.6 | E | 98, -4.15 | 0, 0.00 |
| 212.9 | A1 | 94, -4.03 | 0, 0.00 |
| 214.0 | B1 | 100, -4.28 | 0, 0.00 |
| 215.1 | A1 | 97, -4.18 | 0, 0.00 |
| 218.7 | B1 | 100, -4.38 | 0, 0.00 |
| 220.3 | E | 97, -4.26 | 0, 0.00 |
| 222.3 | A1 | 99, -4.42 | 0, 0.00 |
| 223.3 | B1 | 100, -4.47 | 0, 0.00 |
| 225.0 | E | 93, -4.19 | 0, 0.00 |
| 226.2 | A1 | 95, -4.31 | 0, 0.00 |
| 231.1 | E | 96, -4.43 | 0, 0.00 |
| 234.3 | A1 | 100, -4.67 | 0, 0.00 |
| 234.7 | E | 95, -4.47 | 0, 0.00 |
| 236.4 | A1 | 96, -4.54 | 0, 0.00 |
| 237.2 | A1 | 100, -4.72 | 0, 0.00 |
| 237.6 | E | 95, -4.53 | 0, 0.00 |
| 244.1 | A1 | 99, -4.85 | 0, 0.00 |
| 249.1 | A1 | 94, -4.68 | 0, 0.00 |
| 250.8 | E | 98, -4.93 | 0, 0.00 |
| 253.0 | A1 | 96, -4.86 | 0, 0.00 |
| 255.1 | A1 | 99, -5.04 | 0, 0.00 |
| 260.9 | E | 99, -5.15 | 0, 0.00 |
| 267.9 | E | 98, -5.25 | 0, 0.00 |
| 271.4 | E | 99, -5.35 | 0, 0.00 |

For a small change of mass, or a mode that the element dominates, and unless the mode mixes with a near one of its own symmetry, a shift is close to ω[√(1 − s(1 − m/m′)) − 1], where m and m′ are the two masses and s is the element's share of the kinetic energy. That is exact for a diatomic molecule, and for any mode to first order in the change of mass. For the mode at 271 cm⁻¹ (E) with ¹⁰⁰Mo that is 271.4 × [√(1 − 0.987 × 0.0396) − 1] = -5.36 cm⁻¹, against -5.35 from the whole matrix. The shifts are harmonic, and leave out the change of volume and the disorder of a mixture of isotopes.

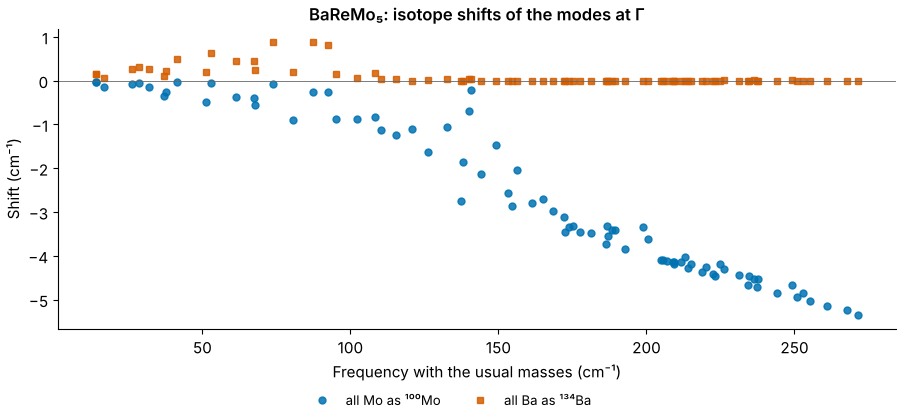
How far each real mode at Γ of ordering F1-1 (P4mm) moves when all atoms of one element are given another isotope's mass.

## Ordering F1-345 (Pmm2)

It stands for 33% of the polymorph at 300 K. Its modes are its own, so what follows isn't averaged with other orderings.

The modes are from r²SCAN+rVV10, in our DFT code. The log of the vibrations tells of the occupations.

Changing an isotope changes the masses and leaves the force constants alone, so the shifts show which atoms each line belongs to. The dynamical matrix was built again from the force constants that were calculated for the vibrations at Γ, with each of the elements below in turn given another mass, and modes were paired by the overlap of their eigenvectors. A star marks a pair whose squared overlap is under 0.7, where the new mass mixes neighbouring modes and the shift means little. The masses are physical constants.

| Element | Usual mass (amu) | Substituted mass (amu) |
| --- | --- | --- |
| Mo | 95.950 | 99.907 |
| Ba | 137.327 | 133.905 |

| cm⁻¹ | Symmetry | Mo's share (%), and shift with ¹⁰⁰Mo (cm⁻¹) | Ba's share (%), and shift with ¹³⁴Ba (cm⁻¹) |
| --- | --- | --- | --- |
| 13.9 | B1 | 10, -0.03 | 86, 0.15 |
| 13.9 | B2 | 10, -0.03 | 86, 0.15 |
| 15.6 | A1 | 9, -0.03 | 88, 0.17 |
| 17.1 | B2 | 45, -0.16 | 30, 0.06 |
| 17.1 | B1 | 45, -0.16 | 30, 0.06 |
| 26.0 | B2 | 15, -0.08 | 78, 0.26 |
| 26.0 | B1 | 15, -0.08 | 77, 0.26 |
| 29.7 | A1 | 12, -0.07 | 82, 0.31 |
| 32.0 | B2 | 17, -0.11 | 76, 0.31 |
| 32.0 | B1 | 17, -0.12 | 76, 0.30 |
| 38.2 | B1 | 43, -0.33 | 37, 0.18 |
| 38.2 | B2 | 43, -0.33 | 37, 0.18 |
| 38.2 | A1 | 45, -0.34 | 29, 0.14 |
| 41.2 | B2 | 3, -0.03 | 96, 0.50 |
| 41.2 | B1 | 4, -0.03 | 95, 0.50 |
| 51.0 | B1 | 40, -0.42 | 47, 0.30 |
| 51.1 | B2 | 40, -0.42 | 47, 0.30 |
| 54.2 | A1 | 4, -0.05 | 94, 0.65 |
| 58.9 | B2 | 31, -0.37 | 54, 0.40 |
| 59.0 | B1 | 32, -0.38 | 53, 0.39 |
| 67.1 | B2 | 40, -0.54 | 43, 0.37 |
| 67.3 | B1 | 40, -0.54 | 43, 0.37 |
| 70.0 | A1 | 43, -0.62 | 32, 0.28 |
| 74.1 | A1 | 4, -0.06 | 94, 0.88 |
| 78.9 | B2 | 46, -0.74 | 17, 0.17 |
| 78.9 | B1 | 47, -0.75 | 17, 0.17 |
| 87.4 | A1 | 11, -0.20 | 83, 0.91 |
| 92.8 | A1 | 17, -0.32 | 65, 0.77 |
| 95.6 | B2 | 56, -1.08 | 6, 0.07 |
| 95.8 | B1 | 56, -1.09 | 6, 0.07 |
| 105.2 | B1 | 23, -0.51 | 8, 0.10 |
| 105.4 | B2 | 25, -0.55 | 7, 0.10 |
| 110.4 | A1 | 43, -0.96 | 10, 0.15 |
| 116.2 | B1 | 86, -2.00 | 1, 0.01 |
| 116.8 | B2 | 86, -1.99 | 1, 0.01 |
| 121.7 | A1 | 24, -0.63 | 1, 0.02 |
| 123.3 | B1 | 81, -2.00 | 4, 0.06 |
| 123.4 | B2 | 81, -2.01 | 4, 0.06 |
| 128.2 | B1 | 60, -1.54 | 2, 0.03 |
| 128.3 | B2 | 59, -1.52 | 2, 0.04 |
| 132.2 | A1 | 61, -1.67 | 1, 0.02 |
| 134.5 | B1 | 61, -1.65 | 0, 0.00 |
| 134.8 | B2 | 61, -1.66 | 0, 0.00 |
| 138.4 | A1 | 43, -1.36 | 0, 0.01 |
| 138.9 | B1 | 61, -1.73 | 0, 0.01 |
| 138.9 | B2 | 61, -1.72 | 0, 0.01 |
| 140.2 | A1 | 30, -0.80 | 1, 0.02 |
| 144.2 | B2 | 55, -1.57 | 0, 0.00 |
| 144.4 | A1 | 66, -1.76 | 0, 0.01 |
| 145.0 | B1 | 54, -1.57 | 0, 0.00 |
| 154.8 | B2 | 92, -2.86 | 0, 0.00 |
| 154.9 | B1 | 91, -2.84 | 0, 0.00 |
| 157.5 | A1 | 71, -2.23 | 1, 0.01 |
| 159.0 | B1 | 85, -2.69 | 0, 0.00 |
| 160.6 | A1 | 59, -1.88 | 1, 0.02 |
| 160.8 | B2 | 84, -2.69 | 0, 0.00 |
| 166.9 | B1 | 94, -3.16 | 0, 0.01 |
| 166.9 | B2 | 93, -3.12 | 0, 0.01 |
| 167.8 | B1 | 82, -2.72 | 0, 0.01 |
| 168.0 | B2 | 84, -2.78 | 0, 0.00 |
| 169.8 | A1 | 92, -3.11 | 0, 0.00 |
| 170.2 | B1 | 90, -3.02 | 0, 0.00 |
| 170.2 | B2 | 90, -3.02 | 0, 0.00 |
| 173.9 | A1 | 81, -2.80 | 0, 0.00 |
| 174.3 | B2 | 93, -3.24 | 0, 0.00 |
| 175.2 | B1 | 93, -3.27 | 0, 0.00 |
| 177.9 | A1 | 91, -3.21 | 0, 0.00 |
| 179.7 | B1 | 92, -3.32 | 0, 0.00 |
| 179.8 | B2 | 92, -3.31 | 0, 0.00 |
| 183.4 | A1 | 88, -3.24 | 0, 0.00 |
| 185.6 | B1 | 91, -3.39 | 0, 0.00 |
| 185.7 | A1 | 95, -3.51 | 0, 0.00 |
| 186.3 | B2 | 95, -3.56 | 0, 0.00 |
| 186.8 | B2 | 93, -3.45 | 0, 0.00 |
| 186.8 | B1 | 95, -3.55 | 0, 0.00 |
| 187.6 | B2 | 91, -3.39 | 0, 0.00 |
| 188.3 | B1 | 92, -3.44 | 0, 0.00 |
| 191.6 | A1 | 91, -3.48 | 0, 0.00 |
| 193.9 | B1 | 97, -3.77 | 0, 0.00 |
| 194.0 | B2 | 97, -3.77 | 0, 0.00 |
| 195.4 | A1 | 93, -3.63 | 0, 0.00 |
| 197.8 | A1 | 97, -3.85 | 0, 0.00 |
| 205.3 | A1 | 100, -4.10 | 0, 0.00 |
| 206.4 | B2 | 100, -4.12 | 0, 0.00 |
| 206.6 | B1 | 100, -4.12 | 0, 0.00 |
| 206.8 | A1 | 98, -4.05 | 0, 0.00 |
| 208.5 | A1 | 100, -4.15 | 0, 0.00 |
| 209.5 | B2 | 99, -4.14 | 0, 0.00 |
| 210.1 | B1 | 99, -4.16 | 0, 0.00 |
| 211.6 | A1 | 99, -4.20 | 0, 0.00 |
| 213.0 | A1 | 99, -4.21 | 0, 0.00 |
| 213.0 | B2 | 98, -4.19 | 0, 0.00 |
| 213.5 | B1 | 98, -4.17 | 0, 0.00 |
| 217.0 | A1 | 98, -4.27 | 0, 0.00 |
| 218.1 | A1 | 99, -4.32 | 0, 0.00 |
| 220.2 | B1 | 96, -4.24 | 0, 0.00 |
| 220.8 | B2 | 97, -4.28 | 0, 0.00 |
| 220.8 | A1 | 99, -4.36 | 0, 0.00 |
| 222.6 | A1 | 98, -4.38 | 0, 0.00 |
| 225.7 | B1 | 93, -4.18 | 0, 0.00 |
| 225.9 | A1 | 99, -4.46 | 0, 0.00 |
| 225.9 | B2 | 93, -4.19 | 0, 0.00 |
| 229.3 | B2 | 93, -4.27 | 0, 0.00 |
| 230.2 | B1 | 94, -4.33 | 0, 0.00 |
| 230.5 | A1 | 99, -4.59 | 0, 0.00 |
| 232.1 | A1 | 100, -4.64 | 0, 0.00 |
| 233.2 | B1 | 95, -4.44 | 0, 0.00 |
| 233.5 | B2 | 96, -4.46 | 0, 0.00 |
| 235.1 | A1 | 96, -4.49 | 0, 0.00 |
| 239.7 | A1 | 99, -4.76 | 0, 0.00 |
| 242.6 | B2 | 97, -4.73 | 0, 0.00 |
| 242.7 | B1 | 97, -4.72 | 0, 0.00 |
| 246.2 | A1 | 96, -4.73 | 0, 0.00 |
| 249.3 | A1 | 96, -4.77 | 0, 0.00 |
| 252.3 | B2 | 98, -4.92 | 0, 0.00 |
| 252.5 | B1 | 98, -4.93 | 0, 0.00 |
| 259.7 | B1 | 97, -5.01 | 0, 0.00 |
| 259.8 | B2 | 97, -5.02 | 0, 0.00 |
| 260.9 | A1 | 96, -5.03 | 0, 0.00 |
| 267.4 | B1 | 96, -5.15 | 0, 0.00 |
| 268.3 | B2 | 97, -5.18 | 0, 0.00 |
| 273.0 | B1 | 99, -5.39 | 0, 0.00 |
| 273.1 | B2 | 99, -5.38 | 0, 0.00 |

For a small change of mass, or a mode that the element dominates, and unless the mode mixes with a near one of its own symmetry, a shift is close to ω[√(1 − s(1 − m/m′)) − 1], where m and m′ are the two masses and s is the element's share of the kinetic energy. That is exact for a diatomic molecule, and for any mode to first order in the change of mass. For the mode at 273 cm⁻¹ (B1) with ¹⁰⁰Mo that is 273.0 × [√(1 − 0.986 × 0.0396) − 1] = -5.39 cm⁻¹, against -5.39 from the whole matrix. The shifts are harmonic, and leave out the change of volume and the disorder of a mixture of isotopes.

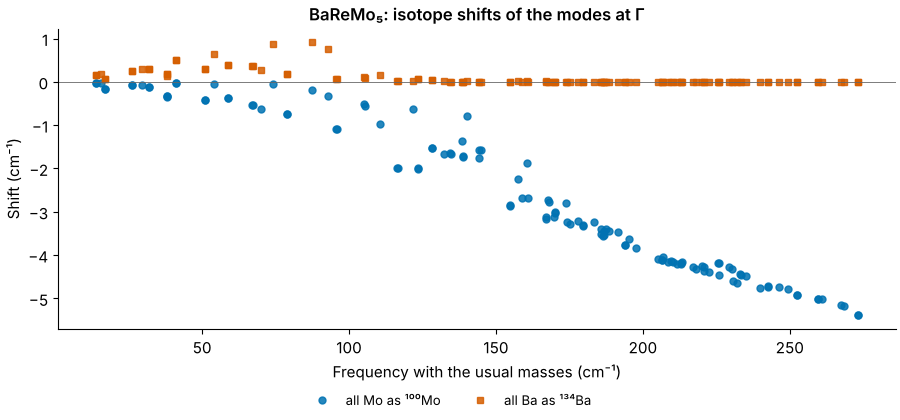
How far each real mode at Γ of ordering F1-345 (Pmm2) moves when all atoms of one element are given another isotope's mass.
